# The orderings of Ba3Ta4Ga13 on framework F1

Ba3Ta4Ga13 is treated as an alloy, with no charges. This lists ways in which its elements can be arranged on one framework, each relaxed, atoms and cell together. These energies come from a learned interatomic potential, not from DFT, and are for static structures at zero pressure.

Framework F1 was taken from state S8. In its cell of 40 atoms, Ga and Ta share sites, which gives 18156204 arrangements. With the shared sites taken as alike it has space group Cm, and 2 symmetry operations map the cell on itself. 2376 distinct ones were relaxed. A lattice cluster expansion proposed most of them, by importance sampling, but every energy is the potential's own. In 1102 the atoms left the framework as they relaxed.

The mean cell, in Å and degrees: a 4.255, b 8.369, c 25.062, α 97.9, β 94.9, γ 90.0
Its other atoms, in fractional coordinates:
Ba 0.415 0.711 0.831
Ba 0.008 0.298 0.016
Ba 0.148 0.920 0.295
Ba 0.511 0.808 0.023
Ba 0.368 0.177 0.736
Ba 0.103 0.382 0.206
The shared sites:
1 0.814 0.597 0.628
2 0.709 0.466 0.419
3 0.066 0.996 0.131
4 0.963 0.601 0.927
5 0.869 0.505 0.737
6 0.179 0.310 0.358
7 0.650 0.578 0.301
8 0.183 0.613 0.365
9 0.346 0.660 0.691
10 0.458 0.416 0.916
11 0.241 0.604 0.481
12 0.867 0.839 0.735
13 0.064 0.692 0.127
14 0.648 0.253 0.295
15 0.819 0.269 0.638
16 0.229 0.952 0.458
17 0.598 0.021 0.197
18 0.296 0.400 0.592
19 0.916 0.047 0.833
20 0.292 0.072 0.583
21 0.233 0.274 0.465
22 0.554 0.502 0.108
23 0.451 0.109 0.901
24 0.819 0.945 0.637
25 0.698 0.801 0.396
26 0.600 0.713 0.200
27 0.922 0.361 0.844
28 0.757 0.106 0.514
29 0.696 0.116 0.392
30 0.557 0.175 0.114
31 0.963 0.931 0.925
32 0.295 0.759 0.589
33 0.763 0.443 0.526
34 0.760 0.787 0.520

Each line gives the elements on the shared sites in that order, the space group before relaxing if it isn't P1, the number of arrangements that symmetry makes the same as this one, the relaxed volume in Å³/atom, and the energy in meV per atom above the lowest state of Ba3Ta4Ga13 that the search found. These are the 100 lowest of the 2376, in no order.

Ga Ga Ga Ga Ga Ga Ga Ga Ga Ga Ta Ga Ga Ga Ga Ta Ga Ta Ga Ta Ta Ga Ga Ga Ga Ga Ga Ga Ta Ga Ga Ta Ta Ga, Cm, ×1, 21.83, +26.6, left the framework
Ga Ta Ga Ga Ga Ga Ga Ga Ga Ga Ga Ga Ga Ga Ga Ta Ga Ga Ga Ga Ga Ga Ga Ta Ga Ga Ga Ta Ta Ga Ga Ta Ta Ta, Cm, ×1, 21.66, +21.2, left the framework
Ga Ta Ga Ga Ga Ga Ga Ga Ga Ga Ta Ga Ga Ga Ta Ga Ga Ta Ga Ga Ga Ga Ga Ga Ga Ga Ga Ta Ta Ga Ga Ta Ta Ga, Cm, ×1, 21.73, +26.2, left the framework
Ga Ta Ga Ga Ga Ga Ga Ga Ga Ga Ga Ga Ga Ga Ga Ga Ga Ta Ga Ta Ga Ga Ga Ga Ta Ga Ga Ta Ga Ga Ga Ta Ta Ta, Cm, ×1, 21.75, +27.1
Ta Ta Ga Ga Ga Ga Ga Ga Ga Ga Ta Ga Ga Ga Ga Ga Ga Ta Ga Ga Ga Ga Ga Ga Ta Ga Ga Ta Ga Ga Ga Ta Ga Ta, Cm, ×1, 21.68, +24.5
Ga Ta Ga Ga Ga Ga Ga Ga Ga Ga Ta Ga Ga Ga Ga Ga Ga Ta Ga Ta Ta Ga Ga Ga Ta Ga Ga Ta Ga Ga Ga Ga Ga Ta, Cm, ×1, 21.70, +10.3
Ta Ta Ga Ga Ga Ga Ga Ga Ta Ga Ga Ga Ga Ga Ga Ga Ga Ga Ga Ga Ga Ga Ga Ta Ga Ga Ga Ta Ta Ga Ga Ga Ta Ta, Cm, ×1, 21.57, +24.3
Ta Ta Ga Ga Ga Ga Ga Ga Ga Ga Ga Ga Ga Ga Ga Ga Ga Ta Ga Ga Ta Ga Ga Ga Ta Ga Ga Ta Ga Ga Ga Ta Ga Ta, Cm, ×1, 21.66, +24.4
Ta Ta Ga Ga Ga Ga Ga Ga Ga Ga Ta Ga Ga Ga Ga Ga Ga Ta Ga Ga Ga Ga Ga Ga Ta Ga Ga Ta Ga Ga Ga Ga Ta Ta, Cm, ×1, 21.80, +26.1
Ga Ta Ga Ga Ga Ga Ga Ga Ga Ga Ga Ga Ga Ga Ga Ga Ga Ta Ga Ta Ta Ga Ga Ga Ga Ga Ga Ga Ta Ga Ga Ta Ta Ta, Cm, ×1, 21.71, +15.8
Ta Ga Ga Ga Ga Ga Ga Ga Ga Ga Ga Ga Ga Ga Ga Ta Ga Ga Ga Ga Ga Ga Ga Ta Ga Ga Ga Ta Ta Ga Ga Ta Ta Ta, Cm, ×1, 21.76, +16.6
Ta Ta Ga Ga Ga Ga Ga Ga Ga Ga Ga Ga Ga Ga Ga Ga Ga Ga Ga Ga Ta Ga Ga Ta Ga Ga Ga Ta Ta Ga Ga Ta Ta Ga, Cm, ×1, 21.69, +27.0
Ta Ga Ga Ga Ga Ga Ga Ga Ga Ga Ta Ga Ga Ga Ga Ta Ga Ga Ga Ta Ta Ga Ga Ga Ga Ga Ga Ga Ga Ga Ga Ta Ta Ta, Cm, ×1, 21.86, +24.5
Ta Ta Ga Ga Ga Ga Ga Ga Ga Ga Ga Ga Ga Ga Ga Ta Ga Ga Ga Ga Ga Ga Ga Ta Ga Ga Ga Ta Ta Ga Ga Ga Ta Ta, Cm, ×1, 21.55, +18.4
Ga Ga Ga Ga Ga Ga Ga Ga Ga Ga Ta Ga Ga Ga Ga Ta Ga Ta Ga Ta Ta Ga Ga Ga Ta Ga Ga Ga Ga Ga Ga Ta Ta Ga, Cm, ×1, 21.84, +26.6, left the framework
Ta Ta Ga Ga Ga Ga Ga Ga Ga Ga Ta Ga Ga Ga Ga Ga Ga Ta Ga Ga Ga Ga Ga Ga Ga Ga Ga Ta Ta Ga Ga Ta Ga Ta, Cm, ×1, 21.64, +24.9
Ga Ta Ga Ga Ga Ga Ga Ga Ga Ga Ga Ga Ga Ga Ga Ga Ga Ta Ga Ta Ga Ga Ga Ga Ga Ga Ga Ta Ta Ga Ga Ta Ta Ta, Cm, ×1, 21.75, +27.1
Ta Ta Ga Ga Ga Ga Ga Ga Ga Ga Ta Ga Ga Ga Ga Ga Ga Ga Ga Ta Ta Ga Ga Ga Ga Ga Ga Ga Ta Ga Ga Ta Ga Ta, Cm, ×1, 21.66, +24.3
Ta Ta Ga Ga Ga Ga Ga Ga Ga Ga Ga Ga Ga Ga Ga Ga Ga Ta Ga Ta Ta Ga Ga Ga Ga Ga Ga Ga Ta Ga Ga Ga Ta Ta, Cm, ×1, 21.78, +18.3, left the framework
Ta Ta Ga Ga Ga Ga Ga Ga Ga Ga Ta Ga Ga Ga Ga Ta Ga Ta Ga Ga Ga Ga Ga Ga Ga Ga Ga Ta Ga Ga Ga Ta Ga Ta, Cm, ×1, 21.77, +20.6, left the framework
Ta Ta Ga Ga Ga Ga Ga Ga Ga Ga Ta Ga Ga Ga Ga Ga Ga Ga Ga Ga Ta Ga Ga Ta Ga Ga Ga Ta Ga Ga Ga Ta Ga Ta, Cm, ×1, 21.67, +25.7
Ta Ta Ga Ga Ga Ga Ga Ga Ga Ga Ga Ga Ga Ga Ga Ga Ga Ga Ga Ga Ta Ga Ga Ta Ta Ga Ga Ta Ga Ga Ga Ta Ta Ga, Cm, ×1, 21.60, +25.3
Ga Ta Ga Ga Ga Ga Ga Ga Ga Ga Ta Ga Ga Ga Ga Ga Ga Ga Ga Ta Ta Ga Ga Ta Ta Ga Ga Ta Ga Ga Ga Ta Ga Ga, Cm, ×1, 21.62, +20.0
Ga Ta Ga Ga Ga Ga Ga Ga Ga Ga Ga Ga Ga Ga Ga Ta Ga Ga Ga Ga Ta Ga Ga Ta Ga Ga Ga Ga Ta Ga Ga Ta Ta Ta, Cm, ×1, 21.78, +17.6, left the framework
Ga Ta Ga Ga Ga Ga Ga Ga Ga Ga Ta Ga Ga Ga Ga Ta Ga Ta Ga Ta Ta Ga Ga Ga Ga Ga Ga Ta Ga Ga Ga Ta Ga Ga, Cm, ×1, 21.83, +26.5
Ga Ta Ga Ga Ga Ga Ga Ga Ga Ga Ga Ga Ga Ga Ga Ta Ga Ga Ga Ta Ta Ga Ga Ga Ga Ga Ga Ga Ta Ga Ga Ta Ta Ta, Cm, ×1, 21.68, +8.4
Ta Ga Ga Ga Ga Ga Ga Ga Ga Ga Ga Ga Ga Ga Ga Ta Ga Ga Ga Ga Ta Ga Ga Ga Ga Ga Ga Ta Ta Ga Ga Ta Ta Ta, Cm, ×1, 21.93, +20.6, left the framework
Ta Ta Ga Ga Ga Ga Ga Ga Ga Ga Ga Ga Ga Ga Ga Ga Ga Ga Ga Ta Ga Ga Ga Ta Ga Ga Ga Ta Ta Ga Ga Ga Ta Ta, Cm, ×1, 21.63, +23.0
Ga Ta Ga Ga Ga Ga Ga Ga Ga Ga Ga Ga Ga Ga Ga Ga Ga Ga Ga Ga Ta Ga Ga Ta Ga Ga Ga Ta Ta Ga Ga Ta Ta Ta, Cm, ×1, 21.72, +6.9
Ga Ta Ga Ga Ga Ga Ga Ga Ga Ga Ga Ga Ga Ga Ga Ga Ga Ga Ga Ta Ta Ga Ga Ta Ga Ga Ga Ga Ta Ga Ga Ta Ta Ta, Cm, ×1, 21.66, +15.3, left the framework
Ga Ta Ga Ga Ga Ga Ga Ga Ga Ga Ga Ga Ga Ga Ga Ta Ga Ga Ga Ga Ta Ga Ga Ta Ga Ga Ga Ta Ga Ga Ga Ta Ta Ta, Cm, ×1, 21.77, +25.8, left the framework
Ga Ta Ga Ga Ga Ga Ga Ga Ga Ga Ta Ga Ga Ga Ga Ga Ga Ga Ga Ga Ga Ga Ga Ta Ga Ga Ga Ta Ta Ga Ga Ta Ta Ta, Cm, ×1, 21.77, +24.5
Ta Ga Ga Ga Ga Ga Ga Ga Ga Ga Ga Ga Ga Ga Ga Ta Ga Ga Ga Ta Ta Ga Ga Ga Ga Ga Ga Ga Ta Ga Ga Ta Ta Ta, Cm, ×1, 21.74, +21.1
Ga Ta Ga Ga Ga Ga Ga Ga Ga Ga Ga Ga Ga Ga Ga Ga Ga Ta Ga Ga Ga Ga Ga Ta Ga Ga Ga Ta Ta Ga Ga Ta Ta Ta, Cm, ×1, 21.69, +26.6
Ta Ta Ga Ga Ga Ga Ga Ga Ga Ga Ga Ga Ga Ga Ga Ga Ga Ga Ga Ga Ta Ga Ga Ta Ta Ga Ga Ta Ga Ga Ga Ta Ga Ta, Cm, ×1, 21.57, +24.2
Ta Ta Ga Ga Ga Ga Ga Ga Ga Ga Ta Ga Ga Ga Ga Ga Ga Ga Ga Ta Ta Ga Ga Ga Ga Ga Ga Ta Ga Ga Ga Ga Ta Ta, Cm, ×1, 21.94, +20.6, left the framework
Ta Ga Ga Ga Ga Ga Ga Ga Ga Ga Ga Ga Ga Ga Ga Ga Ga Ga Ga Ga Ta Ga Ga Ta Ga Ga Ga Ta Ta Ga Ga Ta Ta Ta, Cm, ×1, 21.83, +18.9
Ta Ta Ga Ga Ga Ga Ga Ga Ga Ga Ta Ga Ga Ga Ga Ga Ga Ta Ga Ta Ta Ga Ga Ga Ta Ga Ga Ta Ga Ga Ga Ga Ga Ga, Cm, ×1, 21.66, +24.3
Ta Ta Ga Ga Ga Ga Ga Ga Ga Ga Ga Ga Ga Ga Ga Ta Ga Ga Ga Ta Ta Ga Ga Ga Ga Ga Ga Ga Ta Ga Ga Ga Ta Ta, Cm, ×1, 21.69, +18.9
Ga Ta Ga Ga Ga Ga Ga Ga Ga Ga Ta Ga Ga Ga Ga Ga Ga Ga Ga Ga Ta Ga Ga Ta Ga Ga Ga Ga Ta Ga Ga Ta Ta Ta, Cm, ×1, 21.73, +20.7, left the framework
Ta Ta Ga Ga Ga Ga Ga Ga Ga Ga Ga Ga Ga Ga Ga Ga Ga Ga Ga Ga Ta Ga Ga Ta Ga Ga Ga Ta Ta Ga Ga Ga Ta Ta, Cm, ×1, 21.68, +17.2
Ga Ta Ga Ga Ga Ga Ga Ga Ga Ga Ga Ga Ga Ga Ga Ga Ga Ga Ga Ta Ga Ga Ga Ta Ga Ga Ga Ta Ta Ga Ga Ta Ta Ta, Cm, ×1, 21.72, +27.2
Ga Ta Ga Ga Ga Ga Ga Ga Ga Ga Ga Ga Ga Ga Ga Ga Ga Ga Ga Ga Ta Ga Ga Ta Ta Ga Ga Ta Ga Ga Ga Ta Ta Ta, Cm, ×1, 21.76, +24.3
Ta Ta Ga Ga Ga Ga Ga Ga Ga Ga Ta Ga Ga Ga Ga Ga Ga Ga Ga Ga Ga Ga Ga Ta Ga Ga Ga Ta Ta Ga Ga Ta Ga Ta, Cm, ×1, 21.62, +20.1
Ta Ta Ga Ga Ga Ga Ga Ga Ga Ga Ga Ga Ga Ga Ga Ga Ga Ta Ga Ga Ga Ga Ga Ta Ga Ga Ga Ta Ta Ga Ga Ga Ta Ta, Cm, ×1, 21.57, +24.0
Ta Ta Ga Ga Ga Ga Ga Ga Ga Ga Ga Ga Ga Ga Ga Ga Ga Ga Ga Ga Ta Ga Ga Ta Ga Ga Ga Ta Ta Ga Ga Ta Ga Ta, Cm, ×1, 21.61, +20.1
Ta Ta Ga Ga Ga Ga Ga Ga Ga Ga Ta Ga Ga Ga Ga Ga Ga Ga Ga Ga Ga Ga Ga Ta Ga Ga Ga Ta Ta Ga Ga Ga Ta Ta, Cm, ×1, 21.61, +18.9
Ga Ta Ga Ga Ga Ga Ga Ga Ta Ga Ga Ga Ga Ga Ga Ga Ga Ga Ga Ta Ta Ga Ga Ga Ga Ga Ga Ga Ta Ga Ga Ta Ta Ta, Cm, ×1, 21.53, +20.2, left the framework
Ga Ta Ga Ga Ga Ga Ga Ga Ga Ga Ga Ga Ga Ga Ga Ta Ga Ta Ga Ga Ta Ga Ga Ga Ga Ga Ga Ga Ta Ga Ga Ta Ta Ta, Cm, ×1, 21.63, +19.9, left the framework
Ga Ta Ga Ga Ga Ga Ga Ga Ga Ga Ta Ga Ga Ga Ga Ga Ga Ta Ga Ta Ta Ga Ga Ga Ta Ga Ga Ta Ga Ga Ga Ta Ga Ga, Cm, ×1, 21.62, +16.2
Ta Ta Ga Ga Ga Ga Ga Ga Ga Ga Ta Ga Ga Ga Ga Ga Ga Ga Ga Ga Ta Ga Ga Ta Ga Ga Ga Ta Ta Ga Ga Ta Ga Ga, Cm, ×1, 21.50, +23.6, left the framework
Ga Ta Ga Ga Ga Ga Ga Ga Ga Ga Ta Ga Ga Ga Ga Ga Ga Ga Ga Ta Ta Ga Ga Ga Ta Ga Ga Ta Ga Ga Ga Ta Ga Ta, Cm, ×1, 21.66, +15.5, left the framework
Ga Ta Ga Ga Ga Ga Ga Ga Ga Ga Ga Ga Ga Ga Ga Ga Ga Ta Ga Ta Ta Ga Ga Ga Ta Ga Ga Ta Ga Ga Ga Ta Ga Ta, Cm, ×1, 21.63, +24.6
Ga Ta Ga Ga Ga Ga Ga Ga Ga Ga Ga Ga Ga Ga Ga Ta Ga Ta Ga Ta Ga Ga Ga Ga Ga Ga Ga Ta Ta Ga Ga Ta Ta Ga, Cm, ×1, 21.64, +24.9, left the framework
Ga Ta Ga Ga Ga Ga Ga Ga Ga Ga Ta Ga Ga Ga Ga Ga Ga Ta Ga Ta Ta Ga Ga Ga Ga Ga Ga Ga Ta Ga Ga Ta Ga Ta, Cm, ×1, 21.63, +16.2
Ta Ta Ga Ga Ga Ga Ga Ga Ga Ga Ga Ga Ga Ga Ga Ga Ga Ga Ga Ga Ta Ga Ga Ga Ta Ga Ga Ta Ga Ga Ga Ta Ta Ta, Cm, ×1, 21.76, +25.1
Ta Ta Ga Ga Ga Ga Ga Ga Ga Ga Ta Ga Ga Ga Ga Ga Ga Ta Ga Ta Ta Ga Ga Ga Ta Ga Ga Ga Ga Ga Ga Ga Ga Ta, Cm, ×1, 21.67, +23.4
Ta Ta Ga Ga Ga Ga Ga Ga Ga Ga Ta Ga Ga Ga Ga Ga Ga Ta Ga Ga Ta Ga Ga Ga Ta Ga Ga Ta Ga Ga Ga Ga Ga Ta, Cm, ×1, 21.63, +18.1
Ga Ta Ga Ga Ga Ga Ga Ga Ga Ga Ta Ga Ga Ga Ga Ga Ga Ta Ga Ga Ta Ga Ga Ga Ga Ga Ga Ta Ta Ga Ga Ta Ga Ta, Cm, ×1, 21.68, +11.6, left the framework
Ga Ta Ga Ga Ga Ga Ga Ga Ga Ga Ta Ga Ga Ga Ga Ga Ga Ta Ga Ta Ta Ga Ga Ga Ga Ga Ga Ga Ta Ga Ga Ga Ta Ta, Cm, ×1, 21.74, +23.8
Ga Ta Ga Ga Ga Ga Ga Ga Ga Ga Ga Ga Ga Ga Ga Ta Ga Ga Ga Ga Ta Ga Ga Ta Ga Ga Ga Ta Ta Ga Ga Ga Ta Ta, Cm, ×1, 21.76, +23.5, left the framework
Ga Ta Ga Ga Ga Ga Ga Ga Ga Ga Ta Ga Ga Ga Ga Ga Ga Ga Ga Ga Ta Ga Ga Ta Ta Ga Ga Ta Ga Ga Ga Ta Ta Ga, Cm, ×1, 21.79, +26.5
Ga Ta Ga Ga Ga Ga Ga Ga Ga Ga Ta Ga Ga Ga Ga Ga Ga Ga Ga Ta Ta Ga Ga Ta Ga Ga Ga Ga Ta Ga Ga Ta Ta Ga, Cm, ×1, 21.69, +23.0
Ga Ta Ga Ga Ga Ga Ga Ga Ga Ga Ga Ga Ga Ga Ga Ga Ga Ta Ga Ta Ta Ga Ga Ga Ga Ga Ga Ta Ta Ga Ga Ta Ga Ta, Cm, ×1, 21.74, +23.4
Ta Ta Ga Ga Ga Ga Ga Ga Ga Ga Ga Ga Ga Ga Ga Ta Ga Ga Ga Ta Ta Ga Ga Ga Ga Ga Ga Ga Ga Ga Ga Ta Ta Ta, Cm, ×1, 21.73, +13.2
Ta Ta Ga Ga Ga Ga Ga Ga Ga Ga Ga Ga Ga Ga Ga Ga Ga Ga Ga Ta Ga Ga Ga Ga Ta Ga Ga Ta Ga Ga Ga Ta Ta Ta, Cm, ×1, 21.80, +17.5
Ga Ta Ga Ga Ga Ga Ga Ga Ga Ga Ta Ga Ga Ga Ga Ga Ga Ta Ga Ta Ta Ga Ga Ga Ta Ga Ga Ga Ga Ga Ga Ta Ga Ta, Cm, ×1, 21.71, +25.3
Ta Ta Ga Ga Ga Ga Ga Ga Ga Ga Ta Ga Ga Ga Ga Ga Ga Ta Ga Ta Ta Ga Ga Ga Ga Ga Ga Ga Ta Ga Ga Ga Ga Ta, Cm, ×1, 21.59, +25.9
Ga Ga Ga Ga Ga Ga Ga Ga Ga Ga Ga Ga Ga Ga Ga Ta Ga Ga Ga Ga Ta Ga Ga Ta Ga Ga Ga Ta Ta Ga Ga Ta Ta Ta, Cm, ×1, 21.83, +25.0, left the framework
Ga Ta Ga Ga Ga Ga Ga Ga Ga Ga Ta Ga Ga Ga Ga Ga Ga Ga Ga Ta Ta Ga Ga Ga Ga Ga Ga Ta Ta Ga Ga Ta Ga Ta, Cm, ×1, 21.70, +10.3, left the framework
Ga Ga Ga Ga Ga Ga Ga Ga Ga Ga Ga Ga Ga Ga Ga Ta Ga Ga Ga Ta Ta Ga Ga Ta Ga Ga Ga Ga Ta Ga Ga Ta Ta Ta, Cm, ×1, 21.72, +26.9, left the framework
Ga Ta Ga Ga Ga Ga Ga Ga Ga Ga Ta Ga Ga Ga Ga Ga Ga Ta Ga Ta Ta Ga Ga Ga Ta Ga Ga Ga Ga Ga Ga Ga Ta Ta, Cm, ×1, 21.81, +26.7
Ga Ta Ga Ga Ga Ga Ga Ga Ga Ga Ta Ga Ga Ga Ga Ga Ga Ta Ga Ta Ga Ga Ga Ga Ga Ga Ga Ta Ta Ga Ga Ta Ga Ta, Cm, ×1, 21.64, +24.6
Ga Ta Ga Ga Ga Ga Ga Ga Ga Ga Ta Ga Ga Ga Ga Ga Ga Ta Ga Ga Ta Ga Ga Ga Ta Ga Ga Ta Ga Ga Ga Ta Ga Ta, Cm, ×1, 21.70, +11.6
Ta Ta Ga Ga Ga Ga Ga Ga Ga Ga Ga Ga Ga Ga Ga Ga Ga Ga Ga Ta Ta Ga Ga Ga Ga Ga Ga Ga Ta Ga Ga Ta Ta Ta, Cm, ×1, 21.70, +23.6
Ta Ta Ga Ga Ga Ga Ga Ga Ga Ga Ta Ga Ga Ga Ga Ta Ga Ga Ga Ta Ga Ga Ga Ga Ga Ga Ga Ga Ga Ga Ga Ta Ta Ta, Cm, ×1, 21.72, +25.8
Ga Ta Ga Ga Ga Ga Ga Ga Ga Ga Ga Ga Ga Ga Ga Ta Ga Ta Ga Ta Ta Ga Ga Ga Ga Ga Ga Ga Ta Ga Ga Ga Ta Ta, Cm, ×1, 21.61, +12.0
Ta Ta Ga Ga Ga Ga Ga Ga Ga Ga Ga Ga Ga Ga Ga Ta Ga Ga Ga Ga Ga Ga Ga Ga Ta Ga Ga Ta Ga Ga Ga Ta Ta Ta, Cm, ×1, 21.84, +22.2
Ta Ta Ga Ga Ga Ga Ga Ga Ga Ga Ga Ga Ga Ga Ga Ga Ga Ga Ga Ga Ta Ga Ga Ta Ga Ga Ga Ga Ta Ga Ga Ta Ta Ta, Cm, ×1, 21.61, +18.2
Ga Ta Ga Ga Ga Ga Ga Ga Ga Ga Ta Ga Ga Ga Ga Ga Ga Ga Ga Ta Ga Ga Ga Ta Ta Ga Ga Ta Ga Ga Ga Ga Ta Ta, Cm, ×1, 21.79, +27.4
Ta Ta Ga Ga Ga Ga Ga Ga Ga Ga Ga Ga Ga Ga Ga Ga Ga Ga Ga Ga Ga Ga Ga Ta Ta Ga Ga Ta Ga Ga Ga Ta Ta Ta, Cm, ×1, 21.64, +25.0
Ta Ta Ga Ga Ga Ga Ga Ga Ga Ga Ga Ga Ga Ga Ta Ga Ga Ta Ga Ga Ga Ga Ga Ga Ga Ga Ga Ta Ta Ga Ga Ga Ta Ta, Cm, ×1, 21.64, +25.0, left the framework
Ta Ta Ga Ga Ga Ga Ga Ga Ga Ga Ta Ga Ga Ga Ga Ga Ga Ga Ga Ga Ta Ga Ga Ta Ta Ga Ga Ta Ga Ga Ga Ga Ga Ta, Cm, ×1, 21.53, +24.4
Ga Ta Ga Ga Ga Ga Ga Ga Ga Ga Ta Ga Ga Ga Ga Ga Ga Ga Ga Ga Ta Ga Ga Ta Ga Ga Ga Ta Ta Ga Ga Ta Ga Ta, Cm, ×1, 21.72, +24.6
Ta Ta Ga Ga Ga Ga Ga Ga Ga Ga Ta Ga Ga Ga Ga Ga Ga Ga Ga Ta Ta Ga Ga Ga Ta Ga Ga Ta Ga Ga Ga Ta Ga Ga, Cm, ×1, 21.63, +24.8
Ta Ta Ga Ga Ga Ga Ga Ga Ga Ga Ga Ga Ga Ga Ga Ta Ga Ga Ga Ta Ga Ga Ga Ga Ta Ga Ga Ga Ga Ga Ga Ta Ta Ta, Cm, ×1, 21.63, +23.6
Ta Ta Ga Ga Ga Ga Ga Ga Ga Ga Ga Ga Ga Ga Ga Ta Ga Ga Ga Ga Ta Ga Ga Ga Ga Ga Ga Ga Ta Ga Ga Ta Ta Ta, Cm, ×1, 21.80, +17.6
Ga Ta Ga Ga Ga Ga Ga Ga Ga Ga Ta Ga Ga Ga Ga Ta Ga Ta Ga Ta Ga Ga Ga Ga Ga Ga Ga Ga Ta Ga Ga Ga Ta Ta, Cm, ×1, 21.80, +26.1, left the framework
Ga Ta Ga Ga Ga Ga Ga Ga Ga Ga Ta Ga Ga Ga Ga Ta Ga Ga Ga Ta Ta Ga Ga Ga Ga Ga Ga Ga Ta Ga Ga Ta Ga Ta, Cm, ×1, 21.71, +25.4
Ta Ta Ga Ga Ga Ga Ga Ga Ga Ga Ga Ga Ga Ga Ga Ta Ga Ga Ga Ga Ga Ga Ga Ga Ga Ga Ga Ta Ta Ga Ga Ta Ta Ta, Cm, ×1, 21.67, +25.4
Ga Ta Ga Ga Ga Ga Ga Ga Ga Ga Ta Ga Ga Ga Ga Ga Ga Ta Ga Ta Ta Ga Ga Ga Ga Ga Ga Ga Ta Ga Ga Ta Ta Ga, Cm, ×1, 21.78, +22.1
Ga Ta Ga Ga Ga Ga Ga Ta Ga Ga Ga Ga Ga Ga Ga Ga Ga Ga Ga Ga Ta Ga Ga Ta Ga Ga Ga Ta Ga Ga Ga Ta Ta Ta, Cm, ×1, 21.87, +23.2, left the framework
Ta Ta Ga Ga Ga Ga Ga Ga Ga Ga Ga Ga Ga Ga Ta Ga Ga Ga Ga Ga Ta Ga Ga Ga Ta Ga Ga Ta Ga Ga Ga Ga Ta Ta, Cm, ×1, 21.62, +18.9, left the framework
Ga Ta Ga Ga Ga Ga Ga Ga Ga Ga Ga Ga Ga Ga Ga Ga Ga Ga Ga Ta Ta Ga Ga Ta Ga Ga Ga Ta Ta Ga Ga Ta Ga Ta, Cm, ×1, 21.71, +21.1, left the framework
Ga Ga Ga Ga Ga Ta Ga Ga Ga Ga Ta Ga Ga Ga Ga Ta Ga Ga Ga Ta Ta Ga Ga Ta Ga Ga Ga Ga Ga Ga Ga Ta Ta Ga, Cm, ×1, 21.66, +27.3
Ta Ga Ga Ga Ga Ga Ga Ta Ga Ga Ga Ga Ga Ga Ga Ta Ga Ga Ga Ta Ta Ga Ga Ga Ga Ga Ga Ga Ga Ga Ga Ta Ta Ta, Cm, ×1, 21.68, +21.8
Ta Ta Ga Ga Ga Ga Ga Ga Ga Ga Ga Ga Ga Ga Ga Ga Ga Ga Ga Ga Ga Ga Ga Ta Ga Ga Ga Ta Ta Ga Ga Ta Ta Ta, Cm, ×1, 21.68, +8.3
Ga Ta Ga Ga Ga Ga Ga Ga Ga Ga Ga Ga Ga Ga Ga Ga Ga Ga Ga Ta Ta Ga Ga Ta Ga Ga Ga Ta Ta Ga Ga Ga Ta Ta, Cm, ×1, 21.73, +8.7, left the framework
Ga Ga Ga Ga Ga Ga Ga Ga Ga Ga Ta Ga Ga Ga Ga Ga Ga Ga Ga Ga Ta Ga Ga Ta Ga Ga Ga Ta Ta Ga Ga Ta Ta Ta, Cm, ×1, 21.84, +27.1, left the framework
Ga Ta Ga Ga Ga Ga Ga Ga Ga Ga Ta Ga Ga Ga Ga Ga Ga Ta Ga Ta Ga Ga Ga Ga Ta Ga Ga Ta Ga Ga Ga Ta Ta Ga, Cm, ×1, 21.72, +15.8

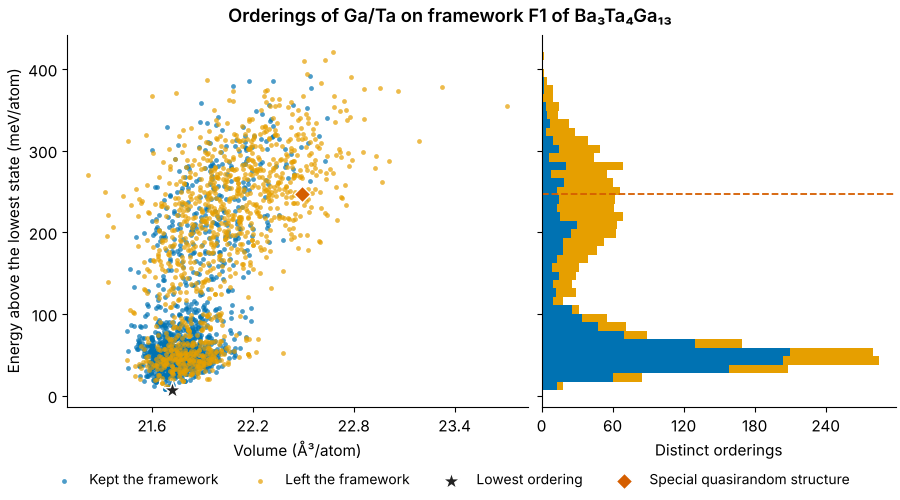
A sample of 2,376 orderings of Ga/Ta in the 40-atom cell of framework F1, weighted towards low energies, lies from +6.9 to +421.2 meV/atom once relaxed. The special quasirandom structure lies at +246.9. In 1,102 the atoms left the framework.
